# Local structure and the atoms' vibrations: V2Fe5Te2S8, polymorph F2

The nominal charges in V2Fe5Te2S8 are V +5, Fe +2, Te -2 and S -2.

The phonons here are calculated in the learned interatomic potential that was used for the structure search.

Total scattering and X-ray absorption fine structure see distances between atoms, blurred by vibration. Neighbours tend to move together, so the blur is less than their separate motions would give. For two atoms joined by the unit vector d, the mean square relative displacement is σ² = d·U₁·d + d·U₂·d − 2⟨(d·u₁)(d·u₂)⟩, where U is an atom's own mean square displacement and the last term is summed over all the phonons with their phases.

Polymorph F2's values are those of ordering F2-1 (C2/m, 17 atoms) alone. It stands for 97% of the weight at 300 K, which is its own and that of any other orderings that weren't calculated and are assigned to it. It is periodic, so disorder among the sites isn't included.

## Polymorph F2

The phonons are the learned potential's, from a supercell of 2686 atoms and a mesh of 20×10×4 wave vectors. Distances are those of its static structure, with no thermal expansion.

### Near contacts

Each row is a set of contacts that symmetry makes equal, in the first shell of its two elements. Two elements are listed if their shortest distance is within 1.25 times the larger of their nearest-neighbour distances. A shell ends at the widest gap in their distances that begins within 1.35 times the shortest. σ² is in Å². The last column is the share of the two atoms' separate motion at 300 K that their moving together removes.

| Pair | Length (Å) | In the primitive cell | σ² at 20 K | σ² at 100 K | σ² at 200 K | σ² at 300 K | σ² at 450 K | σ² at 600 K | Correlation |
| --- | --- | --- | --- | --- | --- | --- | --- | --- | --- |
| V–S | 2.310 | 2 | 0.0026 | 0.0027 | 0.0032 | 0.0041 | 0.0056 | 0.0072 | 68% |
| V–S | 2.332 | 4 | 0.0027 | 0.0028 | 0.0034 | 0.0044 | 0.0060 | 0.0078 | 68% |
| V–S | 2.502 | 4 | 0.0035 | 0.0039 | 0.0053 | 0.0072 | 0.0102 | 0.0134 | 46% |
| V–S | 2.504 | 2 | 0.0032 | 0.0035 | 0.0047 | 0.0063 | 0.0089 | 0.0115 | 49% |
| Fe–S | 2.263 | 2 | 0.0025 | 0.0026 | 0.0032 | 0.0041 | 0.0056 | 0.0073 | 65% |
| Fe–S | 2.303 | 4 | 0.0029 | 0.0032 | 0.0041 | 0.0054 | 0.0076 | 0.0099 | 61% |
| Fe–S | 2.319 | 2 | 0.0028 | 0.0030 | 0.0038 | 0.0049 | 0.0069 | 0.0089 | 69% |
| Fe–S | 2.341 | 4 | 0.0029 | 0.0031 | 0.0041 | 0.0054 | 0.0076 | 0.0099 | 65% |
| Fe–S | 2.437 | 2 | 0.0034 | 0.0039 | 0.0054 | 0.0074 | 0.0106 | 0.0138 | 46% |
| Fe–S | 2.453 | 4 | 0.0036 | 0.0042 | 0.0059 | 0.0081 | 0.0117 | 0.0153 | 45% |
| Fe–S | 2.504 | 4 | 0.0038 | 0.0045 | 0.0066 | 0.0091 | 0.0131 | 0.0172 | 40% |
| Fe–S | 2.581 | 2 | 0.0039 | 0.0047 | 0.0071 | 0.0099 | 0.0143 | 0.0189 | 33% |
| V–Fe | 2.710 | 2 | 0.0027 | 0.0032 | 0.0046 | 0.0063 | 0.0090 | 0.0118 | 42% |
| V–Fe | 2.898 | 4 | 0.0040 | 0.0053 | 0.0087 | 0.0124 | 0.0182 | 0.0240 | 21% |
| Fe–Te | 2.580 | 2 | 0.0020 | 0.0024 | 0.0036 | 0.0050 | 0.0071 | 0.0094 | 60% |
| Fe–Te | 2.604 | 4 | 0.0022 | 0.0026 | 0.0039 | 0.0055 | 0.0079 | 0.0105 | 63% |

Where a shell is narrow, a measurement sees its thermal σ² and the static variance of its lengths added together. By kind, and split at any gap of over 0.2 Å, these are:

| Pair | Contacts in the primitive cell | Mean length (Å) | Static variance (Å²) | Thermal σ² at 20 K (Å²) | At 300 K | Range of lengths (Å) | Range of σ² at 300 K |
| --- | --- | --- | --- | --- | --- | --- | --- |
| V–S | 12 | 2.414 | 0.0080 | 0.0030 | 0.0056 | 2.310 to 2.504 | 0.0041 to 0.0072 |
| Fe–S | 24 | 2.400 | 0.0094 | 0.0033 | 0.0069 | 2.263 to 2.581 | 0.0041 to 0.0099 |
| V–Fe | 6 | 2.835 | 0.0079 | 0.0036 | 0.0103 | 2.710 to 2.898 | 0.0063 to 0.0124 |
| Fe–Te | 6 | 2.596 | 0.0001 | 0.0022 | 0.0053 | 2.580 to 2.604 | 0.0050 to 0.0055 |

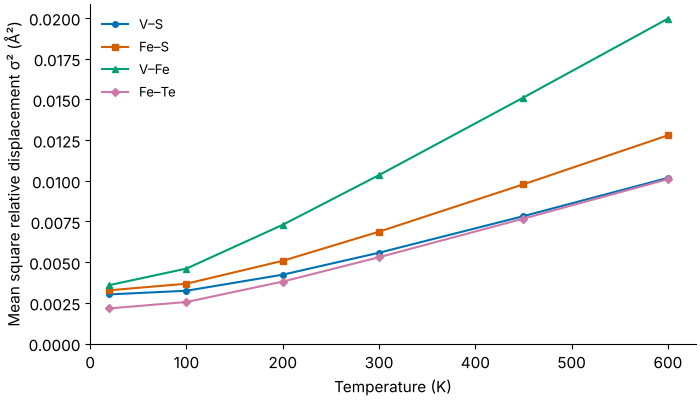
The mean σ² of each kind of near contact in F2. A stiff bond has a small value that rises slowly.

### Pair distribution

Every pair within 13.5 Å adds a Gaussian of variance σ² at its distance. With ρᵢⱼ(r) the pairs of two elements per Å and per atom, each counted from both of its atoms, ρ the atoms per Å³ and w an element's weight, G(r) = Σ wᵢ·wⱼ·ρᵢⱼ(r)/(⟨w⟩²·r) − 4πr·ρ. Here ρ = 1/16.593. For X-rays w is taken as the atomic number, and for neutrons it is the natural element's scattering length in pymatgen's table. That length is negative for V, whose pairs with the other elements give negative peaks. At 300 K, in 1/Å²:

| r (Å) | X-rays | neutrons |
| --- | --- | --- |
| 1.20 | −0.91 | −0.91 |
| 1.30 | −0.98 | −0.98 |
| 1.40 | −1.06 | −1.06 |
| 1.50 | −1.14 | −1.14 |
| 1.60 | −1.21 | −1.21 |
| 1.70 | −1.29 | −1.29 |
| 1.80 | −1.36 | −1.36 |
| 1.90 | −1.44 | −1.44 |
| 2.00 | −1.51 | −1.51 |
| 2.10 | −1.54 | −1.51 |
| 2.20 | −0.58 | −0.24 |
| 2.30 | 2.01 | 2.45 |
| 2.40 | 1.63 | 2.06 |
| 2.50 | 2.20 | 2.32 |
| 2.60 | 2.89 | 2.84 |
| 2.70 | 0.07 | −0.39 |
| 2.80 | −1.16 | −1.42 |
| 2.90 | −1.15 | −1.01 |
| 3.00 | −1.41 | −1.26 |
| 3.10 | −1.39 | −1.37 |
| 3.20 | 0.22 | −0.15 |
| 3.30 | 2.93 | 1.85 |
| 3.40 | 3.51 | 2.12 |
| 3.50 | 2.17 | 0.59 |
| 3.60 | 0.42 | −0.92 |
| 3.70 | −1.29 | −1.92 |
| 3.80 | −2.00 | −2.24 |
| 3.90 | −1.40 | −1.18 |
| 4.00 | −0.21 | 1.33 |
| 4.10 | 0.47 | 2.11 |
| 4.20 | 0.65 | 1.09 |
| 4.30 | 0.44 | 0.79 |
| 4.40 | −0.31 | 0.70 |
| 4.50 | −1.02 | −0.13 |
| 4.60 | −0.73 | −0.50 |
| 4.70 | 0.27 | −0.36 |
| 4.80 | 0.65 | −0.53 |
| 4.90 | −0.58 | −1.59 |
| 5.00 | −1.82 | −2.40 |
| 5.10 | −1.88 | −2.11 |
| 5.20 | −1.27 | −1.17 |
| 5.30 | −0.67 | −0.31 |
| 5.40 | −0.46 | −0.18 |
| 5.50 | −0.19 | −0.06 |
| 5.60 | 0.67 | 0.38 |
| 5.70 | 1.92 | 0.80 |
| 5.80 | 3.04 | 1.31 |
| 5.90 | 2.94 | 1.19 |
| 6.00 | 0.86 | −0.27 |
| 6.10 | −1.14 | −0.86 |
| 6.20 | −1.48 | 0.18 |
| 6.30 | −1.18 | 0.39 |
| 6.40 | −0.40 | 0.23 |
| 6.50 | 0.81 | 0.82 |
| 6.60 | 1.97 | 1.53 |
| 6.70 | 2.86 | 2.38 |
| 6.80 | 2.31 | 2.24 |
| 6.90 | 0.21 | 0.65 |
| 7.00 | −1.00 | 0.01 |
| 7.10 | −0.83 | 0.65 |
| 7.20 | −0.46 | 0.88 |
| 7.30 | −0.70 | 0.20 |
| 7.40 | −1.48 | −1.19 |
| 7.50 | −1.85 | −2.13 |
| 7.60 | −1.94 | −2.15 |
| 7.70 | −1.69 | −1.04 |
| 7.80 | −1.10 | 0.43 |
| 7.90 | −0.47 | 0.82 |
| 8.00 | 0.54 | 0.66 |

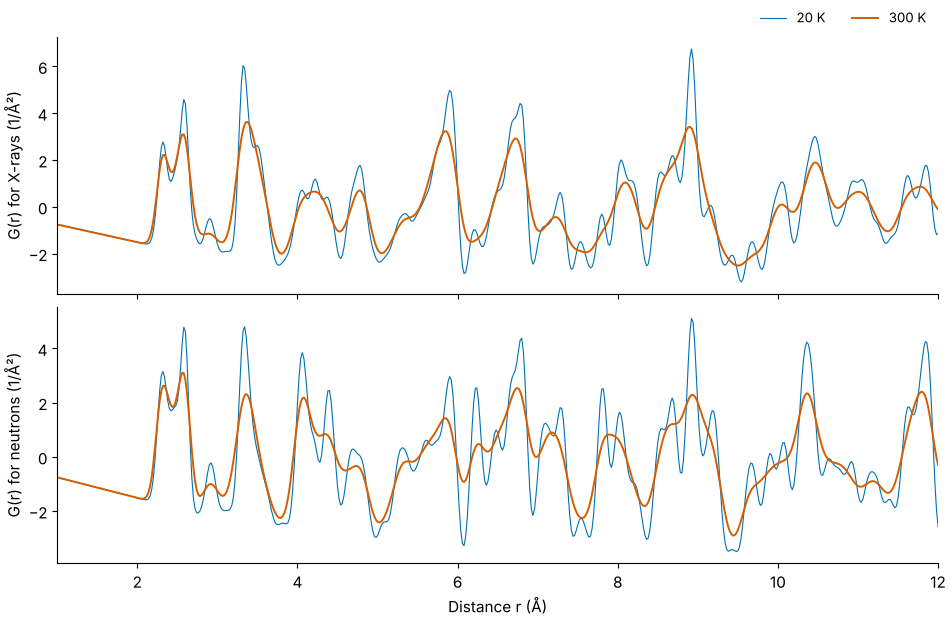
The reduced pair distribution function of F2 at 20 and 300 K, weighted for X-rays and for neutrons. The peaks' widths come from harmonic vibration alone, with no instrument's blur.

### Kinetic energies and isotopes

An atom's kinetic energy K is half of its share of every mode's energy, and its mean force constant is its mass times its mean square angular frequency. K exceeds the classical 3kT/2 by an amount that, when hot, goes as the force constant over the mass, so among one element's sites the stiffest draws the heavy isotopes most. Modes too soft to count elsewhere are given their classical energy here. For a nominal isotope one unit heavier than the element's mean mass m, whether or not it has one, ln β = (K/kT − 3/2)/(m + 1), to first order in the mass. For the first site below at 300 K that is (44.915/25.852 − 1.5)/(32.06 + 1) = 7.18×10⁻³. Between two phases at equilibrium the difference of their 1000 ln β is the vibrational part of the fractionation, per thousand. In the heaviest elements the nucleus's size matters more.

| Element | Atoms | Nearest neighbour (Å) | K at 20 K (meV) | K at 300 K | K at 600 K | Force constant (N/m) | 1000 ln β at 300 K | At 600 K |
| --- | --- | --- | --- | --- | --- | --- | --- | --- |
| S | 2 | 2.319 | 25.955 | 44.915 | 80.716 | 162 | 7.18 | 1.85 |
| S | 2 | 2.453 | 22.700 | 43.365 | 79.898 | 120 | 5.37 | 1.37 |
| S | 2 | 2.263 | 26.110 | 44.963 | 80.740 | 163 | 7.24 | 1.86 |
| S | 2 | 2.303 | 24.515 | 44.109 | 80.286 | 140 | 6.24 | 1.60 |
| V | 2 | 2.310 | 19.626 | 42.612 | 79.521 | 160 | 2.86 | 0.73 |
| Fe | 1 | 2.437 | 14.570 | 40.784 | 78.571 | 90 | 1.36 | 0.35 |
| Fe | 2 | 2.319 | 15.625 | 41.245 | 78.811 | 112 | 1.68 | 0.43 |
| Fe | 2 | 2.263 | 19.713 | 42.462 | 79.435 | 168 | 2.51 | 0.64 |
| Te | 2 | 2.580 | 10.420 | 39.837 | 78.089 | 108 | 0.32 | 0.08 |

## Limits

The motion is harmonic, so the peaks are symmetric. These values have no error bar of their own. The potential has no spins, so magnetic order, its heat capacity and its coupling to the lattice are left out. No separate long-range electric term is added to the phonons, so the splitting of longitudinal from transverse optical modes is missing at Γ and rough near it.
